# Work function: Zn4Cu5Si2, polymorph F1

The slabs' levels are VASP's, in r²SCAN+rVV10.

Zn4Cu5Si2 is treated as an alloy, with no charges.

## Set-up

The slabs are cut from polymorph F1, in its state F1-1, as DFT relaxed it. The slabs are those of the surface energies, with the same indices.

As it is calculated here, without spin or U, the crystal is a metal, so it has a work function and no band edges. That is the energy from the Fermi level to the vacuum just outside a face.

## The (110) face

The slab has 66 atoms in 3 repeats of the crystal, and as cut is 10.4 Å thick. No thicker one was run in DFT.

This is VASP's electrostatic energy of an electron, averaged over planes, on the slab's own zero. Each pair is a height above the slab's middle in Å and the energy in eV.

```
−11.78 6.005; −11.28 6.005; −10.78 6.005; −10.28 6.006; −9.78 6.006; −9.28 6.005; −8.78 6.003; −8.28 5.994; −7.78 5.963; −7.28 5.845; −6.78 5.407; −6.28 3.850; −5.78 −1.837; −5.28 −10.512; −4.78 −9.009; −4.28 −1.389; −3.78 −2.339; −3.28 −10.140; −2.78 −9.722; −2.28 −2.100; −1.78 −1.952; −1.28 −10.065; −0.78 −10.476; −0.28 −2.526; 0.22 −1.816; 0.72 −9.673; 1.22 −10.796; 1.72 −2.749; 2.22 −1.447; 2.72 −8.885; 3.22 −10.754; 3.72 −3.199; 4.22 −0.919; 4.72 −8.071; 5.22 −11.040; 5.72 −3.007; 6.22 3.492; 6.72 5.304; 7.22 5.817; 7.72 5.955; 8.22 5.992; 8.72 6.002; 9.22 6.005; 9.72 6.006; 10.22 6.006; 10.72 6.005; 11.22 6.005; 11.72 6.005
```

The vacuum level, read 1.5 Å from the cell's edge, is 6.005 eV. It changes by 0.001 eV over the next 0.7 Å inward.

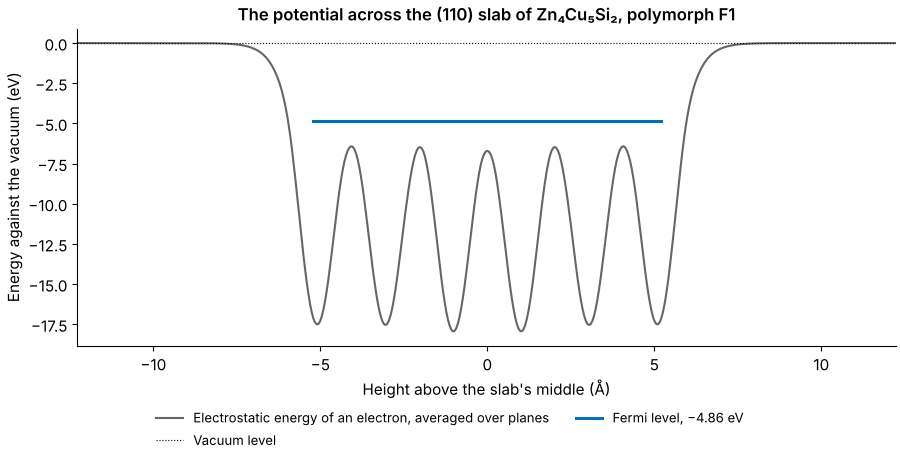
The potential across the (110) slab in r²SCAN+rVV10, with its Fermi level.

At each point of the relaxation the driver returned the mean vacuum level and the Fermi level, in eV.

| Point | Vacuum | Fermi level | Difference |
| --- | --- | --- | --- |
| 1 | 6.004 | 1.146 | 4.858 |
| 2 | 6.005 | 1.144 | 4.861 |

```
 E-fermi :   1.1436     XC(G=0):  -7.3978     alpha+bet : -6.2955
```

The slab's Fermi level is 1.144 eV, so its work function is 4.86 eV.

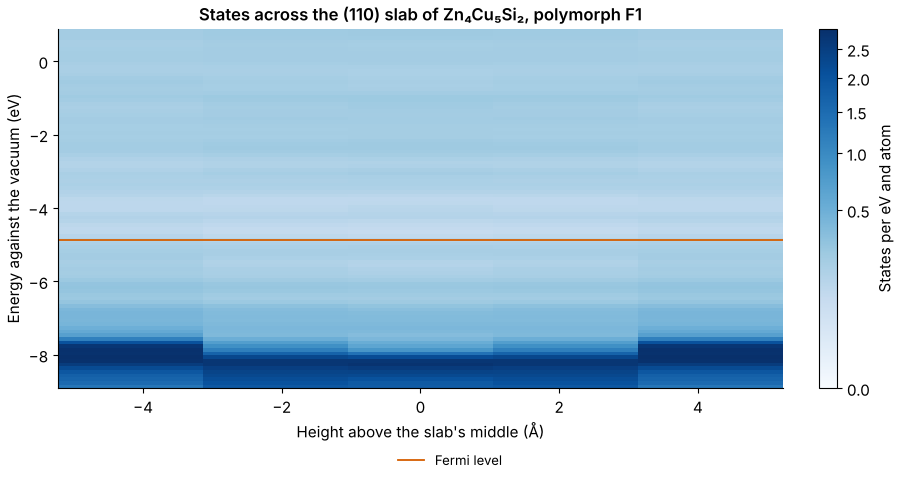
The density of states in slices across the (110) slab in r²SCAN+rVV10, counting only what lies within the atoms' spheres, with each atom shared between its two nearest slices. It comes from a 4×4×1 mesh with each level broadened by a Gaussian of 0.1 eV, so edges are blurred and a wide band can show false dips. The colour scale is stretched at its low end, so that faint states show.

## The (1 0 −1) face

The slab has 66 atoms in 3 repeats of the crystal, and as cut is 13.9 Å thick. No thicker one was run in DFT.

This is VASP's electrostatic energy of an electron, averaged over planes, on the slab's own zero. Each pair is a height above the slab's middle in Å and the energy in eV.

```
−13.50 6.268; −13.00 6.268; −12.50 6.268; −12.00 6.268; −11.50 6.268; −11.00 6.268; −10.50 6.267; −10.00 6.264; −9.50 6.251; −9.00 6.204; −8.50 6.027; −8.00 5.389; −7.50 3.092; −7.00 −1.547; −6.50 −5.851; −6.00 −7.729; −5.50 −5.949; −5.00 −3.062; −4.50 −4.966; −4.00 −7.402; −3.50 −6.797; −3.00 −5.312; −2.50 −4.407; −2.00 −5.090; −1.50 −6.562; −1.00 −7.517; −0.50 −6.003; 0.00 −4.094; 0.50 −5.998; 1.00 −7.518; 1.50 −6.564; 2.00 −5.093; 2.50 −4.407; 3.00 −5.308; 3.50 −6.795; 4.00 −7.404; 4.50 −4.973; 5.00 −3.062; 5.50 −5.942; 6.00 −7.730; 6.50 −5.857; 7.00 −1.558; 7.50 3.084; 8.00 5.387; 8.50 6.026; 9.00 6.204; 9.50 6.251; 10.00 6.264; 10.50 6.267; 11.00 6.268; 11.50 6.268; 12.00 6.268; 12.50 6.268; 13.00 6.268; 13.50 6.268
```

The vacuum level, read 1.5 Å from the cell's edge, is 6.268 eV. It changes by 0.000 eV over the next 0.7 Å inward.

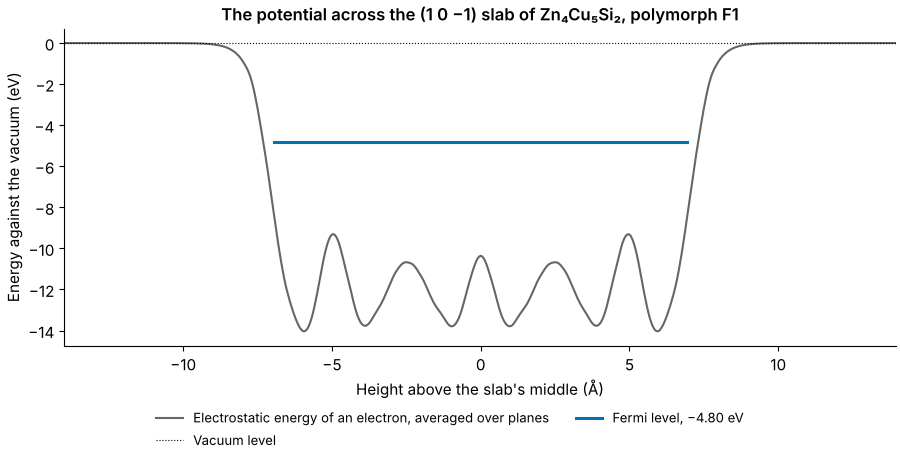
The potential across the (1 0 −1) slab in r²SCAN+rVV10, with its Fermi level.

At each point of the relaxation the driver returned the mean vacuum level and the Fermi level, in eV.

| Point | Vacuum | Fermi level | Difference |
| --- | --- | --- | --- |
| 1 | 6.264 | 1.477 | 4.787 |
| 2 | 6.268 | 1.468 | 4.800 |

```
 E-fermi :   1.4678     XC(G=0):  -7.6210     alpha+bet : -6.5969
```

The slab's Fermi level is 1.468 eV, so its work function is 4.80 eV.

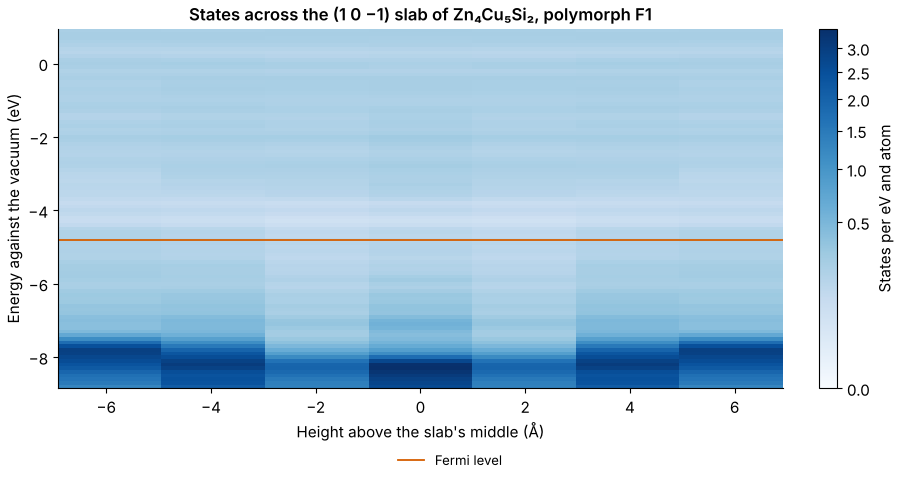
The density of states in slices across the (1 0 −1) slab in r²SCAN+rVV10, counting only what lies within the atoms' spheres, with each atom shared between its two nearest slices. It comes from a 6×3×1 mesh with each level broadened by a Gaussian of 0.1 eV, so edges are blurred and a wide band can show false dips. The colour scale is stretched at its low end, so that faint states show.

## The (011) face

The slab has 66 atoms in 3 repeats of the crystal, and as cut is 13.6 Å thick. No thicker one was run in DFT.

This is VASP's electrostatic energy of an electron, averaged over planes, on the slab's own zero. Each pair is a height above the slab's middle in Å and the energy in eV.

```
−13.35 6.164; −12.85 6.164; −12.35 6.164; −11.85 6.165; −11.35 6.165; −10.85 6.164; −10.35 6.163; −9.85 6.160; −9.35 6.147; −8.85 6.102; −8.35 5.935; −7.85 5.333; −7.35 3.244; −6.85 −2.212; −6.35 −6.809; −5.85 −7.794; −5.35 −5.307; −4.85 −3.698; −4.35 −5.672; −3.85 −7.146; −3.35 −6.880; −2.85 −5.114; −2.35 −4.877; −1.85 −6.655; −1.35 −6.881; −0.85 −6.518; −0.35 −4.998; 0.15 −5.479; 0.65 −6.799; 1.15 −6.904; 1.65 −5.835; 2.15 −4.819; 2.65 −6.007; 3.15 −7.106; 3.65 −6.695; 4.15 −4.835; 4.65 −4.226; 5.15 −6.345; 5.65 −7.322; 6.15 −5.909; 6.65 −1.617; 7.15 3.179; 7.65 5.294; 8.15 5.905; 8.65 6.074; 9.15 6.119; 9.65 6.130; 10.15 6.133; 10.65 6.134; 11.15 6.133; 11.65 6.133; 12.15 6.133; 12.65 6.133; 13.15 6.133
```

The vacuum level, read 1.5 Å from the cell's edge, is 6.164 eV below the slab and 6.133 above it. It changes by 0.001 eV over the next 0.7 Å inward.

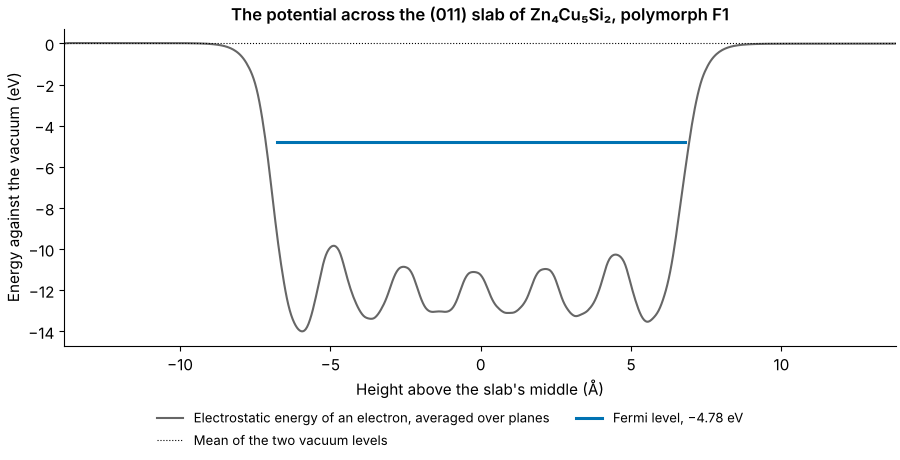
The potential across the (011) slab in r²SCAN+rVV10, with its Fermi level.

At each point of the relaxation the driver returned the mean vacuum level and the Fermi level, in eV.

| Point | Vacuum | Fermi level | Difference |
| --- | --- | --- | --- |
| 1 | 6.148 | 1.373 | 4.775 |
| 2 | 6.149 | 1.372 | 4.777 |

```
 E-fermi :   1.3720     XC(G=0):  -7.4669     alpha+bet : -6.4658
```

The slab's Fermi level is 1.372 eV, so its work function is 4.79 and 4.76 eV below and above.

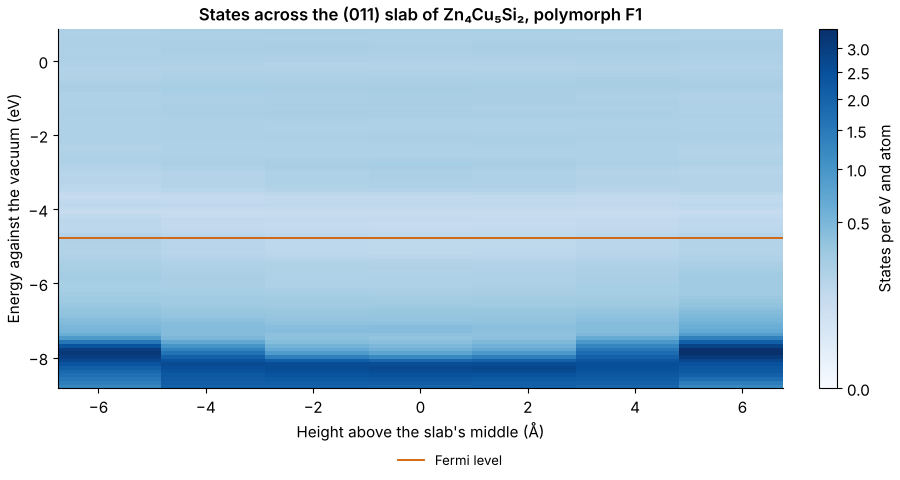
The density of states in slices across the (011) slab in r²SCAN+rVV10, counting only what lies within the atoms' spheres, with each atom shared between its two nearest slices. It comes from a 6×4×1 mesh with each level broadened by a Gaussian of 0.1 eV, so edges are blurred and a wide band can show false dips. The colour scale is stretched at its low end, so that faint states show.

To test the mesh, the starting geometry of (1 0 −1) is run on 6×3×1 and on 8×5×1. The Fermi level and the planar averages, on each in turn:

```
 E-fermi :   1.4769     XC(G=0):  -7.5802     alpha+bet : -6.5969

−12.50 6.264; −11.00 6.266; −9.50 6.255; −8.00 5.498; −6.50 −5.715; −5.00 −3.356; −3.50 −6.901; −2.00 −5.179; −0.50 −6.003; 1.00 −7.522; 2.50 −4.565; 4.00 −7.270; 5.50 −6.361; 7.00 −1.164; 8.50 6.061; 10.00 6.265; 11.50 6.265; 13.00 6.263

 E-fermi :   1.4678     XC(G=0):  -7.5822     alpha+bet : -6.5969

−12.50 6.273; −11.00 6.275; −9.50 6.264; −8.00 5.507; −6.50 −5.710; −5.00 −3.358; −3.50 −6.909; −2.00 −5.199; −0.50 −6.026; 1.00 −7.544; 2.50 −4.580; 4.00 −7.276; 5.50 −6.359; 7.00 −1.157; 8.50 6.070; 10.00 6.274; 11.50 6.275; 13.00 6.273
```

The work function is 6.264 − (1.477) = 4.787 eV on the first, and 6.273 − (1.468) = 4.805 on the second.

## Result and limits

In r²SCAN+rVV10 the work function is 4.86 eV on (110), 4.80 eV on (1 0 −1) and 4.79 and 4.76 eV on the two sides of (011). On (1 0 −1) a finer mesh changes it by 0.02 eV. Where a face was relaxed in DFT, its error bar adds that to its last step's change in quadrature, and leaves out the slab's thickness and the functional. The faces are clean and in vacuum. Water, adsorbates or another termination add dipoles, which would move these levels. Spin–orbit coupling is left out.
